# Thermal conductivity of the lattice: Na3LiGa2Cu3Ag3I12, polymorph S123

The DFT runs are in VASP (r²SCAN+rVV10).

The nominal charges in Na3LiGa2Cu3Ag3I12 are Na +1, Li +1, Ga +1, Cu +1, Ag +1 and I -1.

The phonons here are calculated in the learned interatomic potential that was used for the structure search.

Phonons carry heat in two ways. Each mode travels as a particle until it is scattered, which gives κ = Σ c·v·v·τ/V from its heat capacity c, group velocity v and lifetime τ. Where branches lie closer together than their widths, heat also passes between them like a wave. That second part, the coherence, comes from the terms of the Green–Kubo formula that join two different branches at one wave vector, each weighted by a Lorentzian of their difference in frequency with the sum of their widths. It is negligible in simple crystals, but its share grows with temperature, and it can dominate in large or soft cells. Both need the modes' widths, and so the cubic part of the energy.

## Polymorph S123

The structure (48 atoms in the primitive cell) is at rest in the potential, and its harmonic constants come from a supercell of 1344 atoms.

### How anharmonic it is

Six supercells were drawn at each temperature from the harmonic phonons' own distribution of displacements, with zero-point motion and without modes under 0.3 THz. The measure is the rms of the force that the harmonic constants miss, over the rms of the whole force. The test's supercell is smaller than the phonons', and has harmonic constants of its own. Perturbation theory is taken here to be rough where that passes 0.4.

| T (K) | All atoms | Li | Na | Cu | Ga | Ag | I |
| --- | --- | --- | --- | --- | --- | --- | --- |
| 100 | 0.275 | 0.318 | 0.224 | 0.315 | 0.330 | 0.366 | 0.250 |
| 300 | 0.510 | 0.585 | 0.414 | 0.548 | 0.577 | 0.620 | 0.477 |
| 600 | 0.634 | 0.778 | 0.511 | 0.644 | 0.734 | 0.731 | 0.593 |

### Third-order force constants

Each atom of the primitive cell was moved by ±0.03 Å along each axis, together with each atom within 6.69 Å of it, in a supercell of 192 atoms. That took 67,104 supercells. From the force F on a third atom, Φ = −[F(+,+) − F(+,−) − F(−,+) + F(−,−)]/(4h²), where h is the step. The constants were kept for the 35,868 ordered sets of three atoms, the first in the primitive cell, that all lie within that range of one another. They should not depend on the order of the three, and averaging over the orders changed them by 2.38%. They should also sum to zero over any one atom, since moving the whole crystal costs nothing. The cut-off breaks that rule slightly, and restoring it changed them by 1.47%.

### Widths

A mode decays into two others, or merges with one, at a rate given by the golden rule, and its width is that rate over 2π. The sum runs over a mesh of 144 wave vectors, of which 52 are distinct, with tetrahedra for the conservation of energy. Natural isotopes add a width that doesn't depend on temperature. Widths here are full widths in THz, and a lifetime is τ = 1/(2π × width). These are the optical modes at Γ. The rule fails for a mode that is wider than its frequency, and overstates the isotopes' width in a flat branch. No separate long-range electric term is added to the phonons, so the splitting of longitudinal from transverse optical modes is missing at Γ and rough near it.

| Mode | THz | Width at 100 K | 300 K | 600 K | From isotopes | Lifetime at 300 K (ps) |
| --- | --- | --- | --- | --- | --- | --- |
| 4 | 0.41 | 0.0183 | 0.0596 | 0.1203 | 0.0000 | 2.67 |
| 5 | 0.48 | 0.0153 | 0.0503 | 0.1016 | 0.0000 | 3.16 |
| 6 | 0.50 | 0.0069 | 0.0217 | 0.0436 | 0.0000 | 7.34 |
| 7 | 0.53 | 0.0133 | 0.0421 | 0.0845 | 0.0000 | 3.78 |
| 8 | 0.74 | 0.0252 | 0.0808 | 0.1627 | 0.0000 | 1.97 |
| 9 | 0.74 | 0.0232 | 0.0764 | 0.1544 | 0.0000 | 2.08 |
| 10 | 0.80 | 0.0427 | 0.1345 | 0.2703 | 0.0000 | 1.18 |
| 11 | 0.82 | 0.1301 | 0.4057 | 0.8145 | 0.0004 | 0.392 |
| 12 | 0.83 | 0.0342 | 0.1113 | 0.2244 | 0.0001 | 1.43 |
| 13 | 0.85 | 0.0353 | 0.1131 | 0.2276 | 0.0001 | 1.41 |
| 14 | 0.89 | 0.0295 | 0.0972 | 0.1963 | 0.0000 | 1.64 |
| 15 | 0.93 | 0.0229 | 0.0747 | 0.1507 | 0.0001 | 2.13 |
| 16 | 0.93 | 0.0151 | 0.0491 | 0.0989 | 0.0000 | 3.24 |
| 17 | 0.95 | 0.0218 | 0.0708 | 0.1427 | 0.0001 | 2.25 |
| 18 | 0.97 | 0.0298 | 0.1022 | 0.2075 | 0.0000 | 1.56 |
| 19 | 0.99 | 0.0288 | 0.0934 | 0.1882 | 0.0002 | 1.70 |
| 20 | 1.00 | 0.0137 | 0.0440 | 0.0885 | 0.0001 | 3.61 |
| 21 | 1.06 | 0.0322 | 0.1022 | 0.2055 | 0.0001 | 1.56 |
| 22 | 1.08 | 0.0269 | 0.0874 | 0.1763 | 0.0001 | 1.82 |
| 23 | 1.09 | 0.0226 | 0.0735 | 0.1482 | 0.0001 | 2.16 |
| 24 | 1.11 | 0.0648 | 0.2047 | 0.4116 | 0.0001 | 0.777 |
| 25 | 1.13 | 0.0217 | 0.0700 | 0.1409 | 0.0001 | 2.27 |
| 26 | 1.15 | 0.0331 | 0.1036 | 0.2081 | 0.0001 | 1.53 |
| 27 | 1.19 | 0.0140 | 0.0477 | 0.0967 | 0.0000 | 3.33 |
| 28 | 1.20 | 0.0337 | 0.1072 | 0.2157 | 0.0001 | 1.48 |
| 29 | 1.21 | 0.0322 | 0.1032 | 0.2078 | 0.0001 | 1.54 |
| 30 | 1.24 | 0.0372 | 0.1233 | 0.2492 | 0.0002 | 1.29 |
| 31 | 1.25 | 0.0337 | 0.1059 | 0.2128 | 0.0001 | 1.50 |
| 32 | 1.26 | 0.0289 | 0.0938 | 0.1891 | 0.0001 | 1.70 |
| 33 | 1.27 | 0.0041 | 0.0131 | 0.0264 | 0.0000 | 12.1 |
| 34 | 1.31 | 0.0221 | 0.0768 | 0.1560 | 0.0001 | 2.07 |
| 35 | 1.32 | 0.0239 | 0.0822 | 0.1670 | 0.0001 | 1.93 |
| 36 | 1.34 | 0.0242 | 0.0772 | 0.1553 | 0.0001 | 2.06 |
| 37 | 1.34 | 0.0451 | 0.1417 | 0.2847 | 0.0001 | 1.12 |
| 38 | 1.35 | 0.0482 | 0.1560 | 0.3145 | 0.0001 | 1.02 |
| 39 | 1.36 | 0.0290 | 0.0921 | 0.1851 | 0.0001 | 1.73 |
| 40 | 1.39 | 0.0207 | 0.0705 | 0.1429 | 0.0001 | 2.25 |
| 41 | 1.40 | 0.0446 | 0.1426 | 0.2870 | 0.0001 | 1.12 |
| 42 | 1.48 | 0.0608 | 0.1907 | 0.3831 | 0.0005 | 0.833 |
| 43 | 1.50 | 0.0374 | 0.1229 | 0.2482 | 0.0001 | 1.29 |
| 44 | 1.52 | 0.0344 | 0.1094 | 0.2201 | 0.0000 | 1.45 |
| 45 | 1.55 | 0.0671 | 0.2113 | 0.4247 | 0.0000 | 0.753 |
| 46 | 1.56 | 0.0867 | 0.2628 | 0.5262 | 0.0000 | 0.606 |
| 47 | 1.60 | 0.0892 | 0.2710 | 0.5427 | 0.0000 | 0.587 |
| 48 | 1.63 | 0.0749 | 0.2350 | 0.4721 | 0.0001 | 0.677 |
| 49 | 1.63 | 0.0486 | 0.1522 | 0.3057 | 0.0000 | 1.05 |
| 50 | 1.65 | 0.0763 | 0.2365 | 0.4746 | 0.0001 | 0.673 |
| 51 | 1.67 | 0.0652 | 0.2033 | 0.4082 | 0.0001 | 0.783 |
| 52 | 1.68 | 0.0464 | 0.1475 | 0.2966 | 0.0001 | 1.08 |
| 53 | 1.69 | 0.0356 | 0.1137 | 0.2289 | 0.0000 | 1.40 |
| 54 | 1.71 | 0.0643 | 0.1974 | 0.3956 | 0.0001 | 0.806 |
| 55 | 1.73 | 0.0740 | 0.2276 | 0.4563 | 0.0001 | 0.699 |
| 56 | 1.76 | 0.0558 | 0.1724 | 0.3459 | 0.0001 | 0.923 |
| 57 | 1.77 | 0.1171 | 0.3558 | 0.7126 | 0.0000 | 0.447 |
| 58 | 1.83 | 0.0363 | 0.1131 | 0.2272 | 0.0000 | 1.41 |
| 59 | 1.88 | 0.0371 | 0.1180 | 0.2373 | 0.0001 | 1.35 |
| 60 | 1.91 | 0.0462 | 0.1481 | 0.2985 | 0.0001 | 1.07 |
| 61 | 1.96 | 0.1002 | 0.3031 | 0.6068 | 0.0000 | 0.525 |
| 62 | 2.06 | 0.0750 | 0.2291 | 0.4591 | 0.0001 | 0.694 |
| 63 | 2.09 | 0.0433 | 0.1422 | 0.2875 | 0.0000 | 1.12 |
| 64 | 2.11 | 0.1015 | 0.3147 | 0.6316 | 0.0003 | 0.505 |
| 65 | 2.12 | 0.1370 | 0.4237 | 0.8500 | 0.0010 | 0.375 |
| 66 | 2.14 | 0.1061 | 0.3213 | 0.6434 | 0.0001 | 0.495 |
| 67 | 2.21 | 0.0978 | 0.2956 | 0.5918 | 0.0005 | 0.537 |
| 68 | 2.22 | 0.0620 | 0.1897 | 0.3802 | 0.0001 | 0.838 |
| 69 | 2.23 | 0.1437 | 0.4345 | 0.8698 | 0.0003 | 0.366 |
| 70 | 2.38 | 0.1777 | 0.5463 | 1.0953 | 0.0003 | 0.291 |
| 71 | 2.41 | 0.1646 | 0.4999 | 1.0012 | 0.0005 | 0.318 |
| 72 | 2.43 | 0.1617 | 0.4918 | 0.9851 | 0.0003 | 0.323 |
| 73 | 2.48 | 0.1568 | 0.4683 | 0.9364 | 0.0002 | 0.340 |
| 74 | 2.52 | 0.1379 | 0.4177 | 0.8363 | 0.0002 | 0.381 |
| 75 | 2.53 | 0.1908 | 0.5655 | 1.1298 | 0.0003 | 0.281 |
| 76 | 2.64 | 0.0801 | 0.2414 | 0.4830 | 0.0001 | 0.659 |
| 77 | 2.67 | 0.1157 | 0.3465 | 0.6929 | 0.0002 | 0.459 |
| 78 | 2.68 | 0.1036 | 0.3107 | 0.6214 | 0.0002 | 0.512 |
| 79 | 2.69 | 0.1040 | 0.3118 | 0.6236 | 0.0001 | 0.510 |
| 80 | 2.72 | 0.0951 | 0.2957 | 0.5936 | 0.0001 | 0.538 |
| 81 | 2.77 | 0.1262 | 0.3749 | 0.7491 | 0.0001 | 0.424 |
| 82 | 2.83 | 0.1717 | 0.5091 | 1.0171 | 0.0002 | 0.312 |
| 83 | 2.85 | 0.0671 | 0.2026 | 0.4054 | 0.0001 | 0.785 |
| 84 | 2.86 | 0.1405 | 0.4208 | 0.8416 | 0.0002 | 0.378 |
| 85 | 2.86 | 0.0961 | 0.2946 | 0.5906 | 0.0001 | 0.540 |
| 86 | 2.89 | 0.0906 | 0.2719 | 0.5440 | 0.0001 | 0.585 |
| 87 | 2.98 | 0.2435 | 0.7165 | 1.4305 | 0.0002 | 0.222 |
| 88 | 3.00 | 0.1750 | 0.5123 | 1.0222 | 0.0003 | 0.311 |
| 89 | 3.04 | 0.2392 | 0.7038 | 1.4051 | 0.0015 | 0.226 |
| 90 | 3.15 | 0.0844 | 0.2544 | 0.5090 | 0.0003 | 0.625 |
| 91 | 3.15 | 0.1582 | 0.4760 | 0.9524 | 0.0003 | 0.334 |
| 92 | 3.19 | 0.1604 | 0.4742 | 0.9473 | 0.0002 | 0.335 |
| 93 | 3.21 | 0.0825 | 0.2536 | 0.5084 | 0.0008 | 0.626 |
| 94 | 3.23 | 0.1220 | 0.3824 | 0.7682 | 0.0031 | 0.413 |
| 95 | 3.39 | 0.1508 | 0.4412 | 0.8803 | 0.0001 | 0.361 |
| 96 | 3.49 | 0.1564 | 0.4650 | 0.9294 | 0.0003 | 0.342 |
| 97 | 3.52 | 0.0461 | 0.1360 | 0.2716 | 0.0001 | 1.17 |
| 98 | 3.58 | 0.0601 | 0.1751 | 0.3493 | 0.0001 | 0.908 |
| 99 | 3.58 | 0.1142 | 0.3305 | 0.6587 | 0.0001 | 0.481 |
| 100 | 3.64 | 0.0944 | 0.2762 | 0.5510 | 0.0003 | 0.576 |
| 101 | 3.66 | 0.0875 | 0.2542 | 0.5069 | 0.0005 | 0.625 |
| 102 | 3.69 | 0.0904 | 0.2850 | 0.5729 | 0.0000 | 0.558 |
| 103 | 3.78 | 0.0650 | 0.1873 | 0.3731 | 0.0019 | 0.841 |
| 104 | 3.79 | 0.1144 | 0.3288 | 0.6548 | 0.0013 | 0.482 |
| 105 | 3.80 | 0.0684 | 0.2106 | 0.4224 | 0.0000 | 0.756 |
| 106 | 3.80 | 0.0913 | 0.2651 | 0.5286 | 0.0012 | 0.598 |
| 107 | 3.91 | 0.1112 | 0.3223 | 0.6425 | 0.0093 | 0.480 |
| 108 | 3.94 | 0.0864 | 0.2621 | 0.5249 | 0.0008 | 0.606 |
| 109 | 3.94 | 0.0904 | 0.2635 | 0.5256 | 0.0026 | 0.598 |
| 110 | 3.95 | 0.0511 | 0.1570 | 0.3149 | 0.0000 | 1.01 |
| 111 | 3.97 | 0.1204 | 0.3460 | 0.6892 | 0.0064 | 0.452 |
| 112 | 3.99 | 0.0696 | 0.1989 | 0.3959 | 0.0043 | 0.783 |
| 113 | 4.03 | 0.0650 | 0.1978 | 0.3962 | 0.0000 | 0.805 |
| 114 | 4.06 | 0.0456 | 0.1350 | 0.2698 | 0.0002 | 1.18 |
| 115 | 4.06 | 0.0373 | 0.1103 | 0.2204 | 0.0001 | 1.44 |
| 116 | 4.07 | 0.0691 | 0.1975 | 0.3932 | 0.0025 | 0.796 |
| 117 | 4.07 | 0.0675 | 0.1926 | 0.3832 | 0.0034 | 0.812 |
| 118 | 4.08 | 0.0693 | 0.1978 | 0.3937 | 0.0042 | 0.788 |
| 119 | 4.09 | 0.0484 | 0.1428 | 0.2852 | 0.0008 | 1.11 |
| 120 | 4.13 | 0.0469 | 0.1340 | 0.2667 | 0.0000 | 1.19 |
| 121 | 4.14 | 0.0750 | 0.2139 | 0.4257 | 0.0024 | 0.736 |
| 122 | 4.14 | 0.0497 | 0.1457 | 0.2908 | 0.0002 | 1.09 |
| 123 | 4.15 | 0.0605 | 0.1716 | 0.3412 | 0.0107 | 0.873 |
| 124 | 4.22 | 0.0501 | 0.1532 | 0.3072 | 0.0001 | 1.04 |
| 125 | 4.26 | 0.0956 | 0.2812 | 0.5615 | 0.0062 | 0.554 |
| 126 | 4.27 | 0.0650 | 0.1874 | 0.3733 | 0.0008 | 0.846 |
| 127 | 4.28 | 0.1334 | 0.3766 | 0.7486 | 0.0054 | 0.417 |
| 128 | 4.32 | 0.0603 | 0.1718 | 0.3420 | 0.0024 | 0.913 |
| 129 | 4.33 | 0.1061 | 0.3306 | 0.6641 | 0.0019 | 0.479 |
| 130 | 4.34 | 0.0566 | 0.1699 | 0.3400 | 0.0011 | 0.931 |
| 131 | 4.37 | 0.0524 | 0.1537 | 0.3070 | 0.0007 | 1.03 |
| 132 | 4.42 | 0.3079 | 1.0286 | 2.0805 | 0.0063 | 0.154 |
| 133 | 4.47 | 0.0731 | 0.2109 | 0.4204 | 0.0095 | 0.722 |
| 134 | 4.50 | 0.0969 | 0.2748 | 0.5465 | 0.0049 | 0.569 |
| 135 | 4.52 | 0.0536 | 0.1523 | 0.3031 | 0.0283 | 0.881 |
| 136 | 4.57 | 0.0805 | 0.2347 | 0.4681 | 0.0042 | 0.666 |
| 137 | 4.67 | 0.1297 | 0.3912 | 0.7832 | 0.0019 | 0.405 |
| 138 | 4.69 | 0.2562 | 0.8189 | 1.6493 | 0.0119 | 0.192 |
| 139 | 4.94 | 0.2555 | 0.7489 | 1.4949 | 0.0025 | 0.212 |
| 140 | 5.21 | 0.5997 | 1.6887 | 3.3561 | 0.0009 | 0.0942 |
| 141 | 5.21 | 0.3647 | 1.1552 | 2.3248 | 0.0060 | 0.137 |
| 142 | 5.65 | 0.5547 | 1.7070 | 3.4252 | 0.0101 | 0.0927 |
| 143 | 6.97 | 0.4086 | 1.0991 | 2.1724 | 0.2059 | 0.122 |
| 144 | 7.16 | 0.7838 | 2.0921 | 4.1315 | 0.0000 | 0.0761 |

Over the whole mesh at 300 K, with the branches numbered by frequency and the means weighted by heat capacity:

| Branch | Mean THz | Heat capacity (kJ/(m³ K)) | Mean speed (km/s) | Mean width (THz) | Particle conductivity (mW/(m K)) |
| --- | --- | --- | --- | --- | --- |
| 1 | 0.55 | 9.4 | 0.559 | 0.0828 | 13.5 |
| 2 | 0.57 | 9.5 | 0.579 | 0.0696 | 24.2 |
| 3 | 0.64 | 9.5 | 0.514 | 0.0731 | 6.7 |
| 4 | 0.67 | 9.6 | 0.575 | 0.0619 | 9.4 |
| 5 | 0.72 | 9.6 | 0.460 | 0.0823 | 4.7 |
| 6 | 0.75 | 9.6 | 0.426 | 0.1048 | 1.9 |
| 7 | 0.78 | 9.6 | 0.327 | 0.1084 | 1.5 |
| 8 | 0.81 | 9.6 | 0.280 | 0.1187 | 0.6 |
| 9 | 0.83 | 9.6 | 0.270 | 0.1191 | 0.6 |
| 10 | 0.86 | 9.6 | 0.201 | 0.1115 | 0.3 |
| 11 | 0.88 | 9.6 | 0.181 | 0.1120 | 0.3 |
| 12 | 0.90 | 9.6 | 0.228 | 0.0975 | 0.4 |
| 13 | 0.92 | 9.6 | 0.211 | 0.0984 | 0.4 |
| 14 | 0.94 | 9.6 | 0.240 | 0.0871 | 0.5 |
| 15 | 0.96 | 9.6 | 0.198 | 0.0923 | 0.3 |
| 16 | 0.98 | 9.6 | 0.193 | 0.0908 | 0.3 |
| 17 | 1.01 | 9.6 | 0.277 | 0.0866 | 0.7 |
| 18 | 1.02 | 9.6 | 0.233 | 0.0950 | 0.5 |
| 19 | 1.05 | 9.6 | 0.221 | 0.0939 | 0.5 |
| 20 | 1.07 | 9.6 | 0.269 | 0.0999 | 0.6 |
| 21 | 1.10 | 9.6 | 0.275 | 0.1044 | 0.6 |
| 22 | 1.11 | 9.6 | 0.307 | 0.0959 | 0.8 |
| 23 | 1.14 | 9.6 | 0.286 | 0.0920 | 1.0 |
| 24 | 1.16 | 9.6 | 0.236 | 0.0915 | 0.4 |
| 25 | 1.18 | 9.6 | 0.274 | 0.0908 | 0.6 |
| 26 | 1.20 | 9.6 | 0.227 | 0.0957 | 0.4 |
| 27 | 1.22 | 9.6 | 0.226 | 0.0952 | 0.4 |
| 28 | 1.24 | 9.6 | 0.216 | 0.1004 | 0.4 |
| 29 | 1.27 | 9.6 | 0.253 | 0.1002 | 0.5 |
| 30 | 1.28 | 9.6 | 0.305 | 0.1016 | 0.8 |
| 31 | 1.31 | 9.6 | 0.237 | 0.1193 | 0.4 |
| 32 | 1.33 | 9.6 | 0.282 | 0.1172 | 0.5 |
| 33 | 1.35 | 9.6 | 0.271 | 0.1108 | 0.7 |
| 34 | 1.37 | 9.6 | 0.293 | 0.1219 | 0.6 |
| 35 | 1.39 | 9.6 | 0.289 | 0.1315 | 0.6 |
| 36 | 1.41 | 9.6 | 0.266 | 0.1425 | 0.4 |
| 37 | 1.44 | 9.6 | 0.345 | 0.1296 | 0.8 |
| 38 | 1.46 | 9.6 | 0.287 | 0.1472 | 0.4 |
| 39 | 1.48 | 9.6 | 0.279 | 0.1504 | 0.4 |
| 40 | 1.50 | 9.6 | 0.233 | 0.1425 | 0.3 |
| 41 | 1.53 | 9.6 | 0.268 | 0.1914 | 0.4 |
| 42 | 1.55 | 9.6 | 0.267 | 0.1539 | 0.4 |
| 43 | 1.57 | 9.6 | 0.234 | 0.1817 | 0.3 |
| 44 | 1.60 | 9.6 | 0.286 | 0.2119 | 0.4 |
| 45 | 1.62 | 9.6 | 0.293 | 0.1770 | 0.4 |
| 46 | 1.64 | 9.6 | 0.236 | 0.2003 | 0.2 |
| 47 | 1.66 | 9.6 | 0.179 | 0.2032 | 0.1 |
| 48 | 1.69 | 9.6 | 0.192 | 0.2049 | 0.2 |
| 49 | 1.71 | 9.6 | 0.208 | 0.2012 | 0.2 |
| 50 | 1.72 | 9.6 | 0.215 | 0.1793 | 0.2 |
| 51 | 1.75 | 9.6 | 0.227 | 0.1843 | 0.2 |
| 52 | 1.76 | 9.6 | 0.255 | 0.1984 | 0.3 |
| 53 | 1.79 | 9.6 | 0.237 | 0.2201 | 0.2 |
| 54 | 1.81 | 9.6 | 0.246 | 0.2238 | 0.2 |
| 55 | 1.84 | 9.6 | 0.234 | 0.2453 | 0.2 |
| 56 | 1.87 | 9.5 | 0.284 | 0.2576 | 0.3 |
| 57 | 1.91 | 9.5 | 0.305 | 0.2127 | 0.3 |
| 58 | 1.94 | 9.5 | 0.283 | 0.1890 | 0.3 |
| 59 | 1.98 | 9.5 | 0.244 | 0.1964 | 0.2 |
| 60 | 2.00 | 9.5 | 0.326 | 0.2077 | 0.4 |
| 61 | 2.03 | 9.5 | 0.294 | 0.2113 | 0.3 |
| 62 | 2.08 | 9.5 | 0.209 | 0.2315 | 0.1 |
| 63 | 2.10 | 9.5 | 0.198 | 0.2555 | 0.1 |
| 64 | 2.13 | 9.5 | 0.193 | 0.2600 | 0.1 |
| 65 | 2.15 | 9.5 | 0.196 | 0.3234 | 0.1 |
| 66 | 2.19 | 9.5 | 0.212 | 0.3217 | 0.1 |
| 67 | 2.22 | 9.5 | 0.204 | 0.3112 | 0.1 |
| 68 | 2.25 | 9.5 | 0.198 | 0.3572 | 0.1 |
| 69 | 2.29 | 9.5 | 0.300 | 0.3846 | 0.2 |
| 70 | 2.32 | 9.5 | 0.252 | 0.4033 | 0.2 |
| 71 | 2.37 | 9.5 | 0.156 | 0.4396 | 0.0 |
| 72 | 2.40 | 9.5 | 0.145 | 0.4596 | 0.0 |
| 73 | 2.44 | 9.5 | 0.184 | 0.4163 | 0.1 |
| 74 | 2.49 | 9.5 | 0.177 | 0.3943 | 0.1 |
| 75 | 2.52 | 9.5 | 0.254 | 0.3779 | 0.2 |
| 76 | 2.58 | 9.5 | 0.332 | 0.3355 | 0.2 |
| 77 | 2.62 | 9.5 | 0.265 | 0.3186 | 0.2 |
| 78 | 2.64 | 9.5 | 0.196 | 0.3639 | 0.1 |
| 79 | 2.68 | 9.5 | 0.171 | 0.3516 | 0.1 |
| 80 | 2.71 | 9.5 | 0.221 | 0.3853 | 0.1 |
| 81 | 2.75 | 9.5 | 0.168 | 0.3575 | 0.1 |
| 82 | 2.79 | 9.5 | 0.219 | 0.4262 | 0.1 |
| 83 | 2.83 | 9.5 | 0.221 | 0.4132 | 0.1 |
| 84 | 2.87 | 9.5 | 0.240 | 0.4579 | 0.1 |
| 85 | 2.90 | 9.4 | 0.273 | 0.4762 | 0.1 |
| 86 | 2.93 | 9.4 | 0.195 | 0.5135 | 0.1 |
| 87 | 2.97 | 9.4 | 0.291 | 0.5023 | 0.1 |
| 88 | 3.00 | 9.4 | 0.179 | 0.5342 | 0.0 |
| 89 | 3.04 | 9.4 | 0.233 | 0.5621 | 0.1 |
| 90 | 3.08 | 9.4 | 0.229 | 0.5258 | 0.1 |
| 91 | 3.11 | 9.4 | 0.215 | 0.4933 | 0.1 |
| 92 | 3.14 | 9.4 | 0.226 | 0.4144 | 0.1 |
| 93 | 3.21 | 9.4 | 0.312 | 0.4009 | 0.2 |
| 94 | 3.23 | 9.4 | 0.204 | 0.4350 | 0.1 |
| 95 | 3.35 | 9.4 | 0.331 | 0.3284 | 0.3 |
| 96 | 3.50 | 9.4 | 0.105 | 0.3017 | 0.1 |
| 97 | 3.54 | 9.4 | 0.177 | 0.2200 | 0.1 |
| 98 | 3.60 | 9.4 | 0.289 | 0.2631 | 0.2 |
| 99 | 3.66 | 9.3 | 0.184 | 0.2661 | 0.1 |
| 100 | 3.69 | 9.3 | 0.192 | 0.2871 | 0.1 |
| 101 | 3.74 | 9.3 | 0.225 | 0.2983 | 0.1 |
| 102 | 3.76 | 9.3 | 0.266 | 0.2982 | 0.1 |
| 103 | 3.80 | 9.3 | 0.147 | 0.2775 | 0.1 |
| 104 | 3.82 | 9.3 | 0.139 | 0.2520 | 0.1 |
| 105 | 3.85 | 9.3 | 0.173 | 0.2581 | 0.1 |
| 106 | 3.87 | 9.3 | 0.193 | 0.2430 | 0.1 |
| 107 | 3.90 | 9.3 | 0.160 | 0.2544 | 0.1 |
| 108 | 3.92 | 9.3 | 0.149 | 0.2602 | 0.1 |
| 109 | 3.94 | 9.3 | 0.146 | 0.2219 | 0.1 |
| 110 | 3.96 | 9.3 | 0.187 | 0.2239 | 0.1 |
| 111 | 3.98 | 9.3 | 0.133 | 0.2282 | 0.1 |
| 112 | 4.00 | 9.3 | 0.163 | 0.2102 | 0.1 |
| 113 | 4.02 | 9.3 | 0.118 | 0.2120 | 0.1 |
| 114 | 4.05 | 9.3 | 0.160 | 0.2021 | 0.1 |
| 115 | 4.07 | 9.3 | 0.122 | 0.2049 | 0.1 |
| 116 | 4.08 | 9.3 | 0.094 | 0.2097 | 0.0 |
| 117 | 4.09 | 9.3 | 0.093 | 0.2101 | 0.0 |
| 118 | 4.11 | 9.3 | 0.116 | 0.2085 | 0.1 |
| 119 | 4.12 | 9.3 | 0.096 | 0.2125 | 0.0 |
| 120 | 4.14 | 9.3 | 0.096 | 0.1881 | 0.0 |
| 121 | 4.16 | 9.3 | 0.090 | 0.2122 | 0.0 |
| 122 | 4.18 | 9.3 | 0.148 | 0.2147 | 0.1 |
| 123 | 4.21 | 9.3 | 0.112 | 0.2392 | 0.0 |
| 124 | 4.23 | 9.3 | 0.132 | 0.2759 | 0.1 |
| 125 | 4.25 | 9.3 | 0.083 | 0.2522 | 0.0 |
| 126 | 4.26 | 9.3 | 0.084 | 0.2335 | 0.0 |
| 127 | 4.29 | 9.3 | 0.123 | 0.2148 | 0.0 |
| 128 | 4.30 | 9.2 | 0.079 | 0.1856 | 0.0 |
| 129 | 4.32 | 9.2 | 0.109 | 0.2165 | 0.0 |
| 130 | 4.37 | 9.2 | 0.203 | 0.2440 | 0.1 |
| 131 | 4.40 | 9.2 | 0.186 | 0.2455 | 0.1 |
| 132 | 4.45 | 9.2 | 0.170 | 0.2700 | 0.1 |
| 133 | 4.49 | 9.2 | 0.181 | 0.2437 | 0.1 |
| 134 | 4.52 | 9.2 | 0.164 | 0.2279 | 0.1 |
| 135 | 4.56 | 9.2 | 0.254 | 0.2880 | 0.2 |
| 136 | 4.66 | 9.2 | 0.506 | 0.3941 | 0.4 |
| 137 | 4.80 | 9.2 | 0.536 | 0.5627 | 0.4 |
| 138 | 4.92 | 9.1 | 0.783 | 0.8229 | 0.5 |
| 139 | 5.16 | 9.1 | 1.199 | 1.1169 | 0.9 |
| 140 | 5.54 | 9.0 | 1.449 | 1.4729 | 1.2 |
| 141 | 5.89 | 8.9 | 1.532 | 1.2882 | 1.2 |
| 142 | 6.27 | 8.9 | 1.427 | 1.4160 | 0.9 |
| 143 | 6.82 | 8.7 | 0.993 | 1.6746 | 0.4 |
| 144 | 6.97 | 8.7 | 0.564 | 1.5174 | 0.1 |

The heat capacity comes to 1.36 MJ/(m³ K), and the last column to 0.0977 W/(m K). The mean mode moves at 0.27 km/s and has a width of 0.29 THz, against a mean spacing between branches of 7.16/144 = 0.050 THz. Weighted by the particle conductivity, the median speed is 1.07 km/s, the median lifetime 4.7 ps and the median mean free path 4.8 nm.

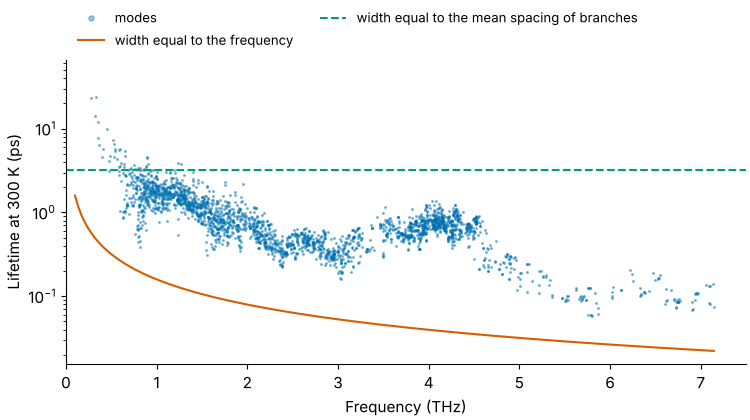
The lifetimes at 300 K of 2,500 modes of S123, picked at random from the mesh's distinct wave vectors. Modes below the dashed line overlap their neighbours, as do some above it where branches crowd. Below the solid line a mode would hardly oscillate, and none of those drawn lies there.

### The conductivity

Conductivities are in W/(m K). x, y and z are the Cartesian axes in which the conventional cell's unit vectors are a = (−1.000, 0.000, 0.000), b = (0.000, 1.000, 0.000), c = (0.051, 0.000, −0.999).

| T (K) | xx | yy | zz | yz | xz | xy | Mean as particles | Mean between branches | Mean in total | Width ÷ frequency, capped at 100%, mean by heat capacity |
| --- | --- | --- | --- | --- | --- | --- | --- | --- | --- | --- |
| 50 | 0.856 | 1.011 | 0.434 | 0.000 | −0.019 | 0.000 | 0.642 | 0.126 | 0.767 | 1.7% |
| 100 | 0.509 | 0.608 | 0.279 | 0.000 | −0.005 | 0.000 | 0.296 | 0.169 | 0.465 | 3.5% |
| 150 | 0.407 | 0.480 | 0.245 | 0.000 | −0.001 | 0.000 | 0.196 | 0.182 | 0.377 | 5.4% |
| 200 | 0.356 | 0.413 | 0.231 | 0.000 | 0.000 | 0.000 | 0.147 | 0.186 | 0.333 | 7.2% |
| 300 | 0.303 | 0.341 | 0.219 | 0.000 | 0.001 | 0.000 | 0.098 | 0.190 | 0.288 | 10.8% |
| 400 | 0.276 | 0.303 | 0.214 | 0.000 | 0.002 | 0.000 | 0.073 | 0.191 | 0.264 | 14.4% |
| 500 | 0.259 | 0.279 | 0.210 | 0.000 | 0.002 | 0.000 | 0.059 | 0.190 | 0.249 | 18.0% |
| 600 | 0.247 | 0.262 | 0.207 | 0.000 | 0.002 | 0.000 | 0.049 | 0.190 | 0.238 | 21.6% |
| 750 | 0.235 | 0.243 | 0.202 | 0.000 | 0.001 | 0.000 | 0.039 | 0.188 | 0.227 | 27.0% |
| 900 | 0.226 | 0.230 | 0.198 | 0.000 | 0.001 | 0.000 | 0.033 | 0.185 | 0.218 | 32.4% |

At 300 K the principal values are 0.219, 0.303 and 0.341, and the terms between branches give 66% of the mean. From 300 to 600 K the mean goes as T to the power −0.27, where particles with a classical heat capacity would give −1. The value at 50 K hangs on few modes, and is the least sure.

With the heat capacity C, the mean conductivity gives the diffusivity κ/C, which sets how fast a change of temperature spreads, and the effusivity √(κC), which sets how much heat a surface takes up.

| T (K) | κ (W/(m K)) | C (MJ/(m³ K)) | Diffusivity (mm²/s) | Effusivity (W √s/(m² K)) |
| --- | --- | --- | --- | --- |
| 100 | 0.465 | 1.18 | 0.393 | 740 |
| 300 | 0.288 | 1.36 | 0.212 | 630 |
| 600 | 0.238 | 1.38 | 0.173 | 570 |

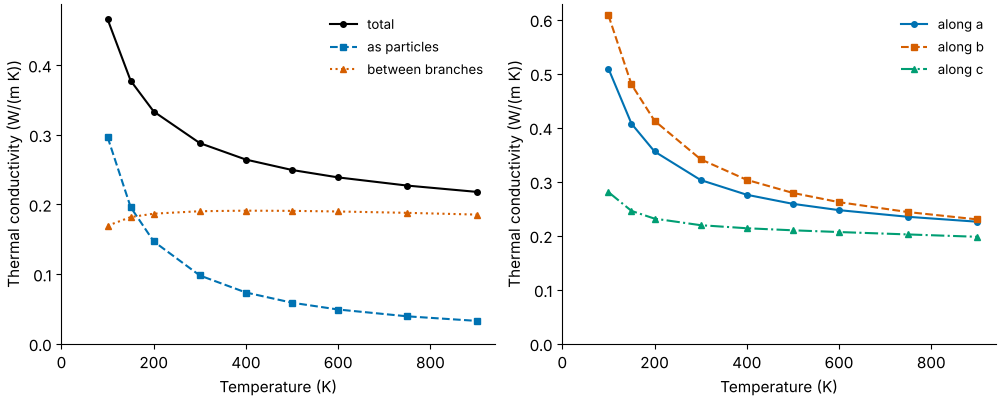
The lattice's thermal conductivity of S123, from the first run (on a mesh, with Lorentzian lines), as the mean over directions with its two parts (left), and in total along the conventional cell's axes (right).

### Which phonons carry it

| Frequency (THz) | Particle conductivity at 300 K (mW/(m K)) |
| --- | --- |
| 0.00 to 0.36 | 29.3 |
| 0.36 to 0.72 | 30.5 |
| 0.72 to 1.08 | 8.2 |
| 1.08 to 1.43 | 9.5 |
| 1.43 to 1.79 | 5.0 |
| 1.79 to 2.15 | 2.7 |
| 2.15 to 2.51 | 0.9 |
| 2.51 to 2.87 | 1.1 |
| 2.87 to 3.23 | 0.9 |
| 3.23 to 3.59 | 0.6 |
| 3.59 to 3.94 | 1.2 |
| 3.94 to 4.30 | 1.1 |
| 4.30 to 4.66 | 1.1 |
| 4.66 to 5.02 | 1.6 |
| 5.02 to 5.38 | 1.2 |
| 5.38 to 5.74 | 0.5 |
| 5.74 to 6.10 | 0.7 |
| 6.10 to 6.45 | 1.2 |
| 6.45 to 6.81 | 0.2 |
| 6.81 to 7.17 | 0.4 |

| Mean free path up to (nm) | Share of the particle conductivity |
| --- | --- |
| 0.060 | 0.3% |
| 0.12 | 2.1% |
| 0.24 | 8.1% |
| 0.48 | 20.3% |
| 0.96 | 30.3% |
| 1.9 | 40.3% |
| 3.9 | 45.9% |
| 7.7 | 58.4% |
| 15 | 73.7% |
| 31 | 83.5% |

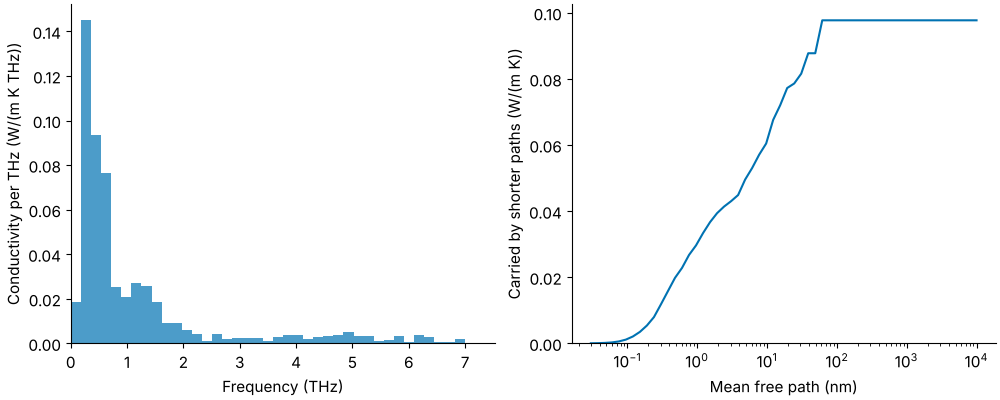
Which phonons of S123 carry the particle part of the conductivity at 300 K, by frequency (left) and accumulated over mean free path (right). Half of it comes from under 0.6 THz, and half from paths shorter than 4.8 nm.

Walls a distance L apart add a rate of about v/L to each mode. This is the mean conductivity with them, taking the terms between branches as unchanged, beside that of an isotopically pure crystal.

| T (K) | Large crystal | L = 10 nm | L = 30 nm | L = 100 nm | L = 1,000 nm | No isotopes |
| --- | --- | --- | --- | --- | --- | --- |
| 100 | 0.465 | 0.302 | 0.350 | 0.401 | 0.454 | 0.466 |
| 300 | 0.288 | 0.252 | 0.267 | 0.278 | 0.287 | 0.288 |
| 600 | 0.238 | 0.226 | 0.232 | 0.236 | 0.238 | 0.239 |

### Convergence

At 300 K, as means over directions in W/(m K):

| Run | Wave vectors | Range of the constants (Å) | As particles | Between branches | Total |
| --- | --- | --- | --- | --- | --- |
| Main | 144 | 6.69 | 0.098 | 0.190 | 0.288 |
| Coarser mesh | 24 | 6.69 | 0.075 | 0.193 | 0.268 |
| Coarser mesh and shorter range | 24 | 5.49 | 0.074 | 0.193 | 0.267 |

The bar below also uses the test against r²SCAN+rVV10 that was made for the thermal expansion, in which the potential's harmonic forces were 1.01 times DFT's, and its anharmonic ones 1.03 times.

The runs' differences give an error bar on the mean at 300 K. Where the finer mesh gives more, what a mesh misses is taken to go as its spacing. The particle part goes as the harmonic constants to the power 3.5, over the square of the cubic ones, and the coherence roughly as the root of the harmonic ones. Scaling each set to match DFT's forces gives the last two rows.

| Source | Arithmetic | Change (W/(m K)) |
| --- | --- | --- |
| Mesh, carried on to an endless one | (0.288 − 0.268)/(∛(144/24) − 1) | 0.024 |
| Range of the constants | 0.267 − 0.268 | −0.001 |
| The potential against DFT, in the particle part | 0.098 × (1.03²/1.01^3.5 − 1) | 0.002 |
| The potential against DFT, in the coherence | 0.190 × (1/√1.01 − 1) | −0.001 |

The root of the sum of their squares is 0.024 W/(m K).

A finite mesh misses the longest sound waves, and relaxation times treat collisions that keep the crystal momentum as if they resisted the flow. Both tend to make the value too low, and leaving out four-phonon scattering and defects makes it too high.

## The polymorph's values

At 300 K the mean is 0.288 ± 0.024 W/(m K). That bar is the mean's alone, and covers the mesh and the range of the third-order constants, and the potential's difference from DFT. It doesn't cover the harmonic supercell's size, four-phonon scattering, the shift of frequencies with temperature or defects, which may matter more.

At 300 K S123 conducts 0.303, 0.341 and 0.219 W/(m K) along its conventional axes a, b and c. Half of its particle part comes from mean free paths under 4.8 nm, and grains of 30 nm would bring the mean down to 0.267 W/(m K).

The formula for the coherence counts beating within one layer, chain or molecular unit as flow, even where no force joins that unit to the next. So it can overstate the conductivity across weak bonds, and with it the mean, which the bar doesn't cover. In S123 the modes' widths at 300 K average 11% of their frequencies, counting none as over 100%, and modes wider than their frequency hold 0.0% of the heat capacity. The theory takes the widths to be small, so the value is far rougher than its bar. For these phonons DFT's structure of S123 was relaxed afresh in the learned potential, which changed it by 0.2% in volume and up to 0.38 Å in an atom's place. The phonons are those of the result, which can differ from the search's structure too. In S123 51% of the rms force at 300 K isn't harmonic, so its values at that temperature and above are rough. No separate long-range electric term is added to the phonons, so the splitting of longitudinal from transverse optical modes is missing at Γ and rough near it. The values are for a perfect crystal, and assume that the phase survives at each temperature.




Further known sources of error: the mesh of k-points or wave vectors.